# The search for the structures of Ba2AuF7

The nominal charges in Ba2AuF7 are Ba +2, Au +3 and F -1. A search relaxed 31522 starts, in cells of up to 60 atoms, and found 2285 distinct states, numbered from the lowest. These energies come from a learned interatomic potential, not from DFT, and are for static structures at zero pressure. They are in meV per atom above the lowest state. A structure is given by its space group, its conventional cell in Å and degrees, and one atom of each site, with its Wyckoff position and fractional coordinates. Wave vectors and meshes refer to the primitive cell that was calculated, which isn't always the one printed. An atom's neighbours are those within 1.2 times the distance of its nearest, with each distance scaled by the two atoms' covalent radii, and any within the sum of those radii.

## The course of the search

Of the states, 2 lie within 5 meV/atom of the lowest, 13 within 10, 148 within 25, 917 within 50 and 2201 within 100. After the first search, 3 more lineages each began from starts of their own, and then all were merged. Before the merger the first search ended at 0.0 meV/atom, and the others at 0.0, 0.0 and 0.0. No start reached the lowest state directly: it came from changing or reordering another. Within 50 meV/atom of it, starts reached 917 states, 591 of them only once and 101 twice. By the Chao1 estimate about 1709 more in that range were missed.

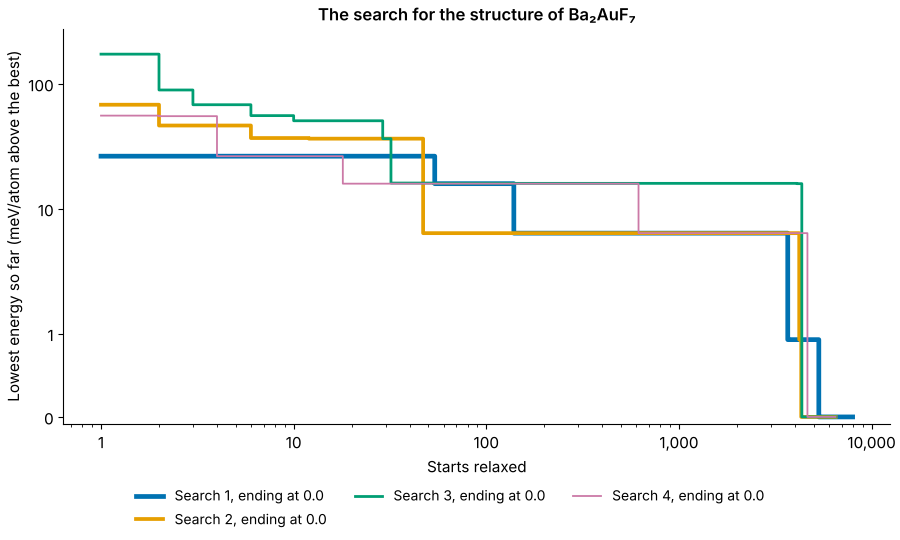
The lowest energy against the number of starts in 4 independent searches, which ended at 0.0, 0.0, 0.0 and 0.0 meV/atom above the lowest state. They were then merged, and 3,960 more starts, not shown, found nothing lower. The energy axis is linear up to 1 meV/atom and logarithmic above.

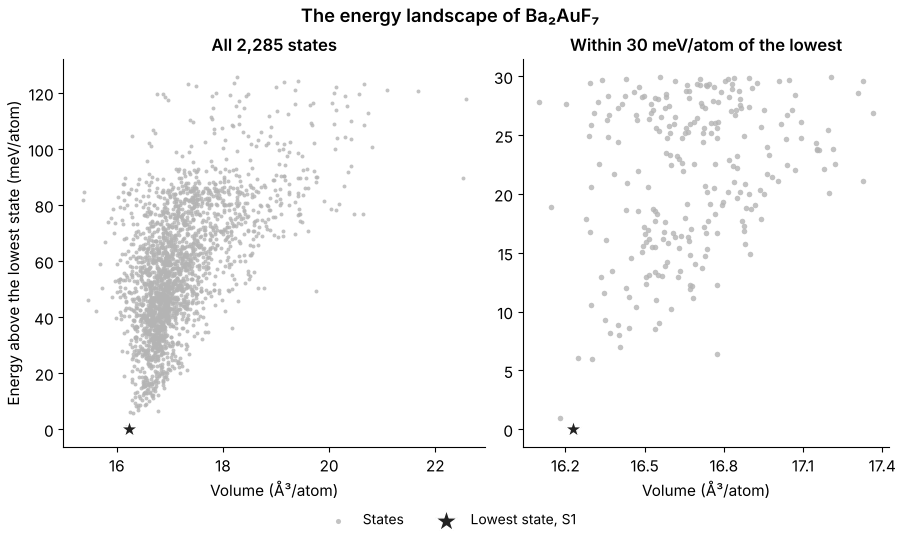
The energy and volume of the 2,285 states that the search relaxed fully, of which 248 lie within 30 meV/atom of the lowest. The lowest, S1, has space group C2/m and 16.23 Å³/atom. Only the lower starts were followed to the end, so high states are under-counted.

## The low-lying structures

S1, with 20 atoms in the cell that was calculated:
C2/m; a 18.487, b 5.410, c 6.594, α 90.0, β 100.2, γ 90.0
Ba 4i 0.421 0.500 0.218
Ba 4i 0.420 0.000 0.704
Au 4i 0.245 0.000 0.245
F 8j 0.180 0.756 0.098
F 8j 0.308 0.245 0.389
F 4i 0.059 0.500 0.675
F 4i 0.438 0.500 0.615
F 4g 0.000 0.250 0.000
Ba has 10 F at 2.58–2.97 Å; Au has 4 F at 1.91–1.93 Å.
Volume 16.23 Å³/atom. Energy 0.0 meV/atom.
By those neighbours, the Ba polyhedra share corners, edges and faces with one another and form sheets; no two Au share an anion. All the bonds between cations and anions together form a three-dimensional network.

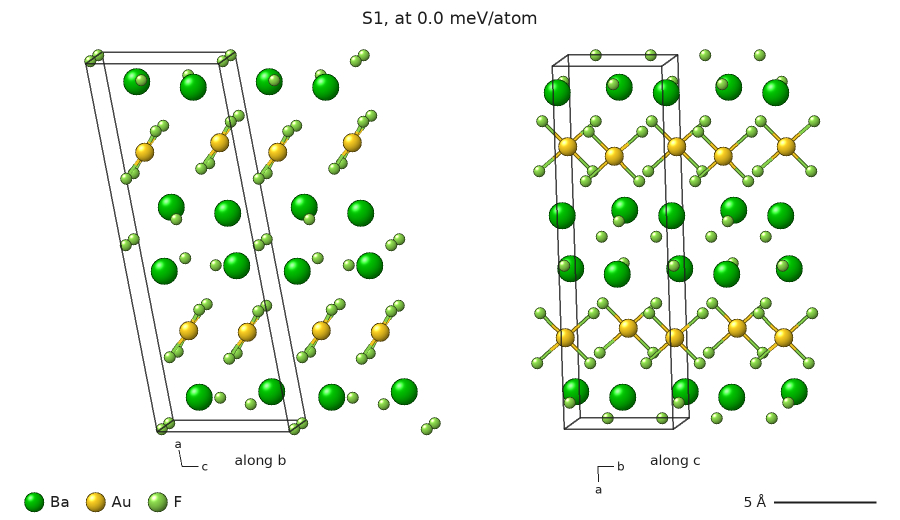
S1, at 0.0 meV/atom, seen along b (left) and along c (right), with its conventional cell outlined. The bonds of Ba are left out.

S2, with 20 atoms in the cell that was calculated:
P2/m; a 6.599, b 5.415, c 9.207, α 90.0, β 100.4, γ 90.0
Ba 2n 0.298 0.500 0.660
Ba 2m 0.217 0.000 0.342
Au 1d 0.500 0.000 0.000
Au 1b 0.000 0.500 0.000
F 4o 0.403 0.248 0.119
F 4o 0.072 0.741 0.864
F 2k 0.000 0.251 0.500
F 2n 0.675 0.500 0.620
F 2m 0.617 0.000 0.377
Ba has 10 F at 2.58–2.91 Å; Au has 4 F at 1.91–1.92 Å.
Volume 16.18 Å³/atom. Energy +0.9 meV/atom.
By those neighbours, the Ba polyhedra share corners, edges and faces with one another and form sheets; no two Au share an anion. All the bonds between cations and anions together form a three-dimensional network.

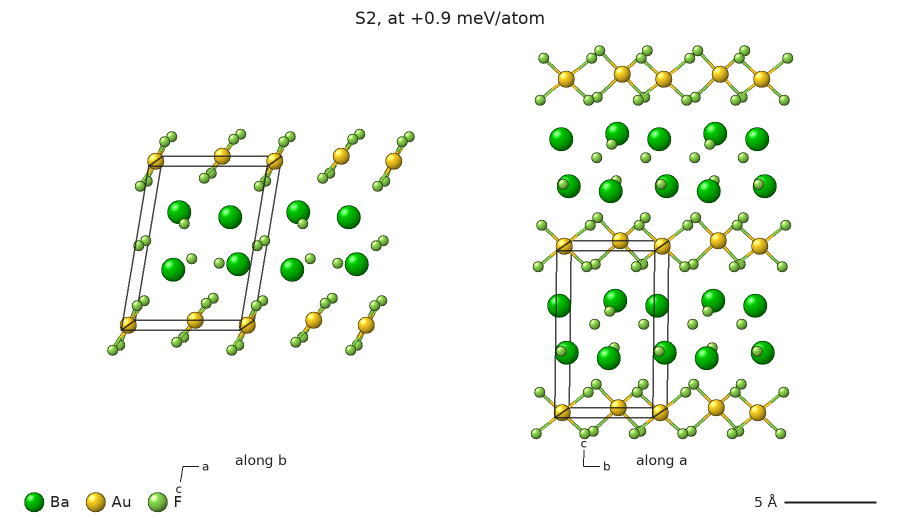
S2, at +0.9 meV/atom, seen along b (left) and along a (right), with its conventional cell outlined. The bonds of Ba are left out.

S3, with 60 atoms in the cell that was calculated:
P1; a 5.356, b 6.611, c 27.929, α 83.2, β 84.9, γ 90.0
Ba 0.365 0.010 0.611
Ba 0.865 0.529 0.611
Ba 0.970 0.888 0.385
Ba 0.470 0.374 0.385
Ba 0.670 0.849 0.951
Ba 0.170 0.346 0.951
Ba 0.318 0.468 0.716
Ba 0.818 0.966 0.716
Ba 0.019 0.427 0.280
Ba 0.519 0.941 0.280
Ba 0.623 0.285 0.056
Ba 0.123 0.804 0.056
Au 0.419 0.700 0.494
Au 0.916 0.200 0.501
Au 0.744 0.407 0.833
Au 0.244 0.907 0.833
Au 0.071 0.115 0.168
Au 0.571 0.615 0.168
F 0.182 0.109 0.459
F 0.685 0.607 0.451
F 0.976 0.283 0.372
F 0.360 0.614 0.624
F 0.091 0.245 0.663
F 0.193 0.607 0.451
F 0.650 0.293 0.544
F 0.646 0.792 0.536
F 0.860 0.913 0.622
F 0.591 0.240 0.663
F 0.153 0.791 0.536
F 0.141 0.293 0.544
F 0.475 0.991 0.373
F 0.688 0.109 0.459
F 0.520 0.797 0.796
F 0.019 0.555 0.796
F 0.314 0.858 0.702
F 0.830 0.538 0.888
F 0.128 0.202 0.044
F 0.658 0.276 0.779
F 0.174 0.957 0.964
F 0.469 0.259 0.870
F 0.330 0.721 0.887
F 0.968 0.017 0.870
F 0.398 0.568 0.003
F 0.674 0.225 0.965
F 0.815 0.590 0.702
F 0.157 0.094 0.779
F 0.834 0.531 0.123
F 0.338 0.007 0.129
F 0.628 0.903 0.043
F 0.013 0.030 0.292
F 0.744 0.658 0.333
F 0.840 0.007 0.129
F 0.307 0.699 0.212
F 0.302 0.223 0.207
F 0.513 0.320 0.293
F 0.245 0.658 0.333
F 0.803 0.222 0.207
F 0.793 0.698 0.212
F 0.897 0.573 0.003
F 0.349 0.531 0.123
Ba has 9 or 10 F at 2.56–2.98 Å; Au has 4 F at 1.91–1.92 Å.
Volume 16.30 Å³/atom. Energy +5.9 meV/atom.
By those neighbours, the Ba polyhedra share corners, edges and faces with one another and form sheets; no two Au share an anion. All the bonds between cations and anions together form a three-dimensional network.

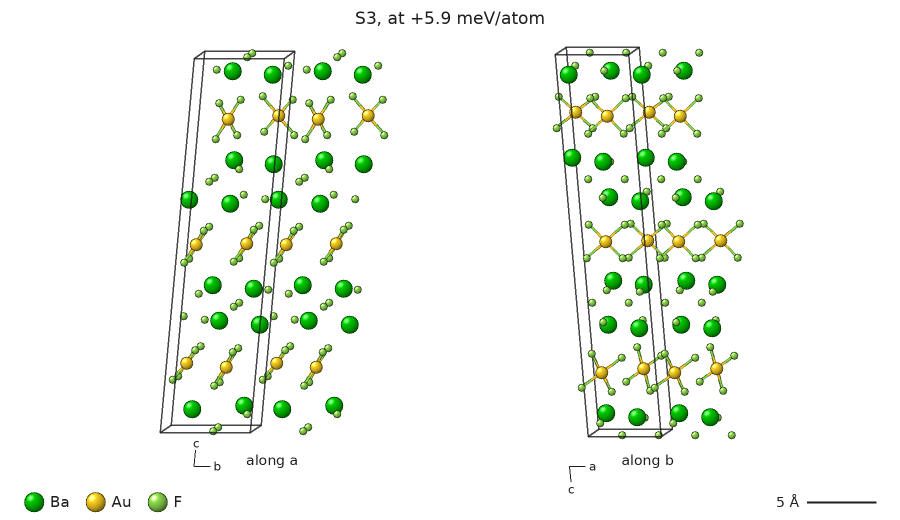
S3, at +5.9 meV/atom, seen along a (left) and along b (right), with its conventional cell outlined. The bonds of Ba are left out.

S4, with 60 atoms in the cell that was calculated:
P1; a 5.434, b 6.556, c 27.603, α 83.2, β 86.5, γ 90.0
Ba 0.580 0.632 0.388
Ba 0.080 0.147 0.388
Ba 0.010 0.280 0.615
Ba 0.510 0.766 0.615
Ba 0.370 0.810 0.052
Ba 0.870 0.300 0.052
Ba 0.617 0.197 0.282
Ba 0.117 0.687 0.282
Ba 0.977 0.715 0.720
Ba 0.477 0.228 0.721
Ba 0.407 0.349 0.946
Ba 0.906 0.864 0.947
Au 0.544 0.203 0.505
Au 0.046 0.710 0.498
Au 0.244 0.248 0.167
Au 0.744 0.748 0.167
Au 0.941 0.289 0.833
Au 0.441 0.790 0.833
F 0.789 0.576 0.540
F 0.287 0.067 0.548
F 0.006 0.663 0.628
F 0.586 0.249 0.374
F 0.848 0.913 0.335
F 0.774 0.067 0.548
F 0.303 0.846 0.455
F 0.313 0.336 0.462
F 0.085 0.543 0.376
F 0.349 0.918 0.335
F 0.802 0.336 0.462
F 0.817 0.846 0.455
F 0.506 0.370 0.627
F 0.277 0.576 0.540
F 0.883 0.520 0.206
F 0.382 0.438 0.206
F 0.596 0.579 0.295
F 0.171 0.468 0.117
F 0.902 0.251 0.959
F 0.317 0.028 0.217
F 0.890 0.918 0.039
F 0.606 0.977 0.128
F 0.671 0.578 0.118
F 0.106 0.057 0.128
F 0.638 0.583 0.999
F 0.391 0.205 0.039
F 0.097 0.293 0.295
F 0.818 0.919 0.217
F 0.187 0.661 0.878
F 0.682 0.143 0.873
F 0.402 0.954 0.959
F 0.981 0.328 0.708
F 0.244 0.998 0.668
F 0.176 0.143 0.873
F 0.696 0.918 0.789
F 0.707 0.436 0.794
F 0.481 0.623 0.708
F 0.743 0.998 0.668
F 0.201 0.436 0.794
F 0.215 0.918 0.789
F 0.139 0.578 0.999
F 0.668 0.661 0.878
Ba has 9 or 10 F at 2.57–2.97 Å; Au has 4 F at 1.91–1.93 Å.
Volume 16.25 Å³/atom. Energy +6.0 meV/atom.
By those neighbours, the Ba polyhedra share corners, edges and faces with one another and form sheets; no two Au share an anion. All the bonds between cations and anions together form a three-dimensional network.

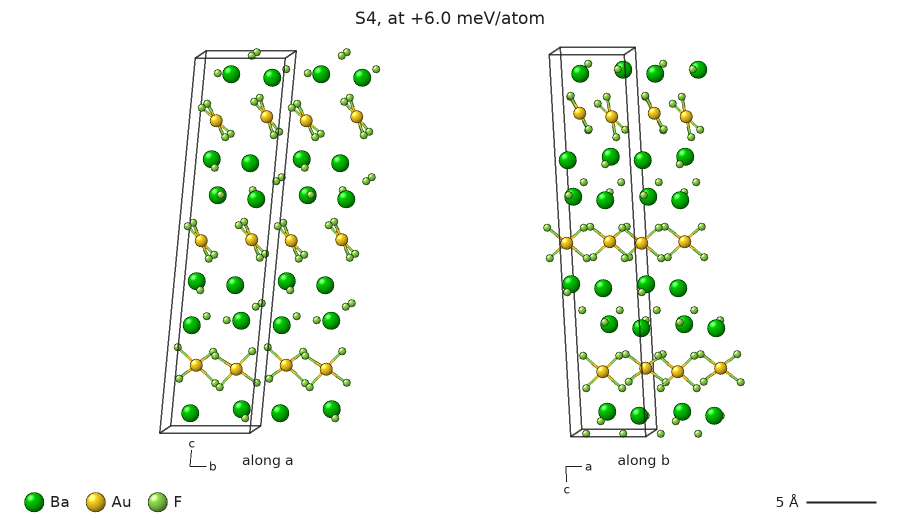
S4, at +6.0 meV/atom, seen along a (left) and along b (right), with its conventional cell outlined. The bonds of Ba are left out.

S5, with 20 atoms in the cell that was calculated:
C2/c; a 20.420, b 4.638, c 7.398, α 90.0, β 106.7, γ 90.0
Ba 8f 0.075 0.226 0.496
Au 4c 0.250 0.750 0.500
F 8f 0.063 0.284 0.140
F 8f 0.159 0.870 0.364
F 8f 0.210 0.565 0.099
F 4e 0.000 0.189 0.750
Ba has 9 F at 2.55–2.81 Å; Au has 4 F at 1.92 Å.
Volume 16.77 Å³/atom. Energy +6.4 meV/atom.
By those neighbours, the Ba polyhedra share corners, edges and faces with one another and form sheets; no two Au share an anion. All the bonds between cations and anions together form a three-dimensional network.

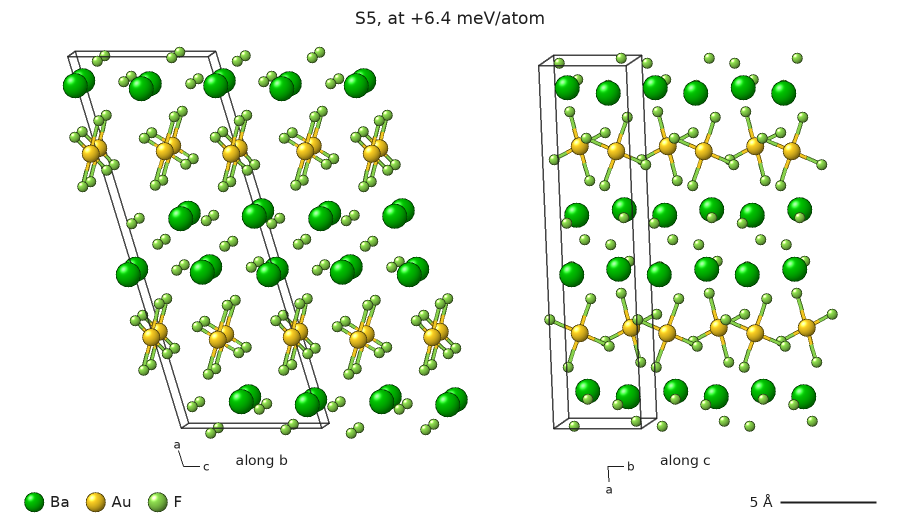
S5, at +6.4 meV/atom, seen along b (left) and along c (right), with its conventional cell outlined. The bonds of Ba are left out.

S6, with 20 atoms in the cell that was calculated:
P21/c; a 9.717, b 4.466, c 7.583, α 90.0, β 94.3, γ 90.0
Ba 4e 0.151 0.999 0.342
Au 2b 0.500 0.500 0.500
F 4e 0.689 0.582 0.461
F 2a 0.000 0.500 0.500
F 4e 0.128 0.997 0.677
F 4e 0.567 0.331 0.143
Ba has 10 F at 2.55–2.98 Å; Au has 4 F at 1.92 Å.
Volume 16.41 Å³/atom. Energy +7.0 meV/atom.
By those neighbours, the Ba polyhedra share corners, edges and faces with one another and form sheets; no two Au share an anion. All the bonds between cations and anions together form a three-dimensional network.

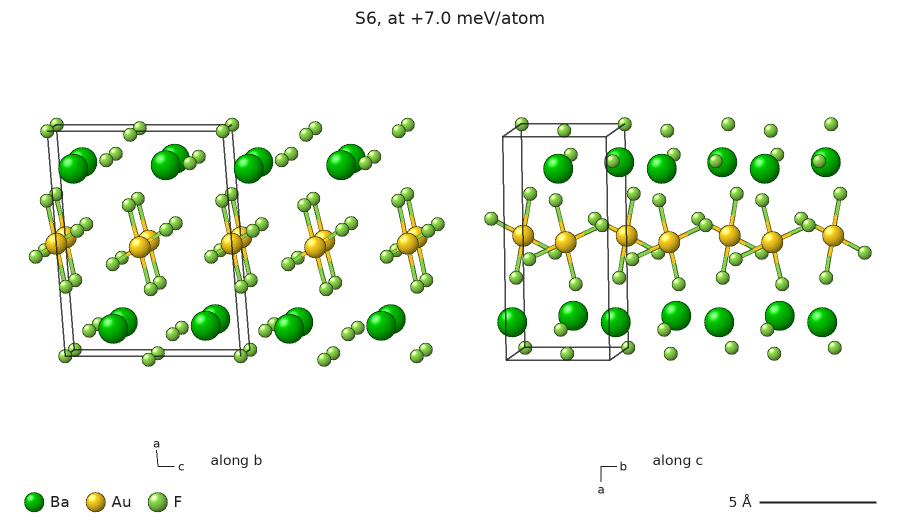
S6, at +7.0 meV/atom, seen along b (left) and along c (right), with its conventional cell outlined. The bonds of Ba are left out.

S7, with 40 atoms in the cell that was calculated:
P-1; a 8.658, b 8.750, c 10.512, α 101.0, β 100.4, γ 117.9
Ba 2i 0.481 0.661 0.666
Ba 2i 0.990 0.676 0.656
Ba 2i 0.015 0.837 0.333
Ba 2i 0.538 0.852 0.351
Au 1d 0.500 0.000 0.000
Au 1c 0.000 0.500 0.000
Au 1e 0.500 0.500 0.000
Au 1a 0.000 0.000 0.000
F 2i 0.135 0.475 0.619
F 2i 0.625 0.467 0.600
F 2i 0.355 0.823 0.823
F 2i 0.850 0.910 0.813
F 2i 0.128 0.390 0.934
F 2i 0.620 0.724 0.959
F 2i 0.395 0.817 0.086
F 2i 0.905 0.151 0.054
F 2i 0.136 0.569 0.189
F 2i 0.607 0.607 0.195
F 2i 0.372 0.030 0.373
F 2i 0.826 0.981 0.277
F 2i 0.813 0.815 0.502
F 2i 0.763 0.209 0.477
Ba has 8 or 9 F at 2.52–3.05 Å (uncounted ones from 3.13); Au has 4 F at 1.92–1.93 Å.
Volume 16.40 Å³/atom. Energy +8.0 meV/atom.
By those neighbours, the Ba polyhedra share corners, edges and faces with one another and form sheets; no two Au share an anion. All the bonds between cations and anions together form a three-dimensional network.

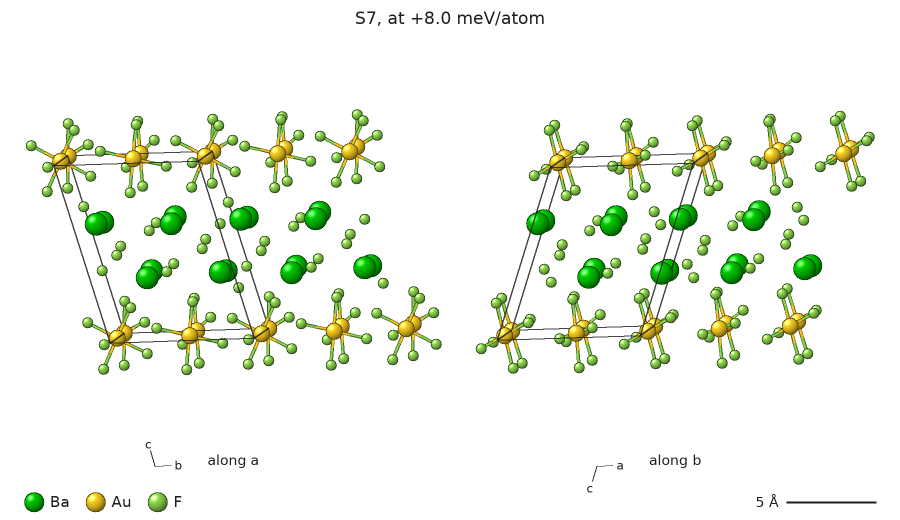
S7, at +8.0 meV/atom, seen along a (left) and along b (right), with its conventional cell outlined. The bonds of Ba are left out.

S8, with 60 atoms in the cell that was calculated:
P-1; a 7.660, b 12.112, c 12.256, α 65.5, β 75.9, γ 73.6
Ba 2i 0.517 0.829 0.831
Ba 2i 0.019 0.001 0.668
Ba 2i 0.543 0.161 0.496
Ba 2i 0.016 0.315 0.337
Ba 2i 0.990 0.346 0.002
Ba 2i 0.488 0.508 0.840
Au 2i 0.506 0.836 0.161
Au 1a 0.000 0.000 0.000
Au 2i 0.003 0.340 0.662
Au 1h 0.500 0.500 0.500
F 2i 0.860 0.816 0.814
F 2i 0.385 0.979 0.639
F 2i 0.632 0.753 0.051
F 2i 0.129 0.882 0.925
F 2i 0.886 0.091 0.857
F 2i 0.373 0.026 0.922
F 2i 0.233 0.768 0.719
F 2i 0.817 0.940 0.563
F 2i 0.833 0.195 0.527
F 2i 0.371 0.296 0.312
F 2i 0.620 0.077 0.733
F 2i 0.152 0.218 0.598
F 2i 0.895 0.421 0.516
F 2i 0.394 0.356 0.579
F 2i 0.613 0.303 0.758
F 2i 0.110 0.261 0.810
F 2i 0.857 0.462 0.728
F 2i 0.380 0.563 0.625
F 2i 0.643 0.350 0.027
F 2i 0.137 0.527 0.851
F 2i 0.256 0.419 0.078
Ba has 9 F at 2.50–2.99 Å; Au has 4 F at 1.91–1.93 Å.
Volume 16.37 Å³/atom. Energy +8.2 meV/atom.
By those neighbours, the Ba polyhedra share corners, edges and faces with one another and form sheets; no two Au share an anion. All the bonds between cations and anions together form a three-dimensional network.

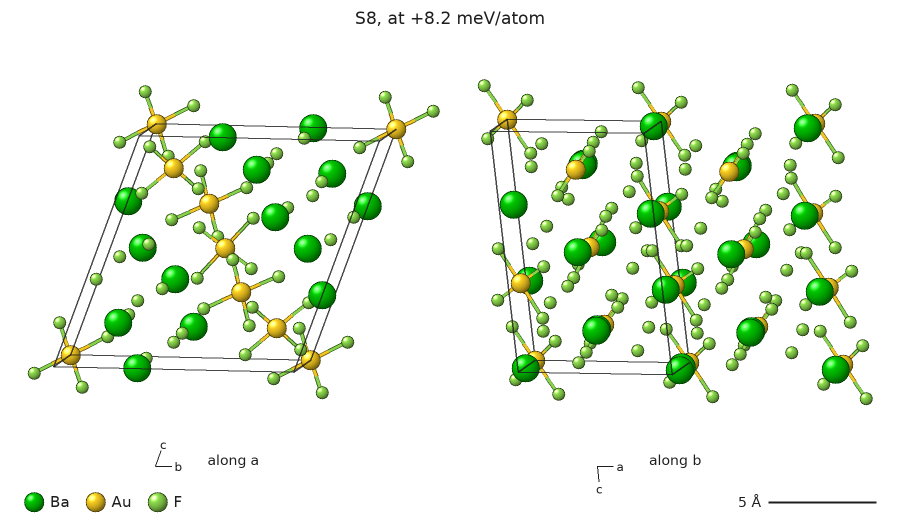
S8, at +8.2 meV/atom, seen along a (left) and along b (right), with its conventional cell outlined. The bonds of Ba are left out.

S9, with 60 atoms in the cell that was calculated:
P1; a 5.348, b 6.634, c 28.138, α 87.0, β 84.5, γ 90.0
Ba 0.961 0.996 0.394
Ba 0.466 0.481 0.394
Ba 0.852 0.681 0.616
Ba 0.352 0.196 0.615
Ba 0.132 0.832 0.044
Ba 0.648 0.347 0.044
Ba 0.025 0.506 0.291
Ba 0.510 0.020 0.290
Ba 0.800 0.171 0.719
Ba 0.300 0.657 0.719
Ba 0.193 0.372 0.940
Ba 0.687 0.856 0.940
Au 0.908 0.339 0.505
Au 0.407 0.838 0.505
Au 0.573 0.677 0.170
Au 0.076 0.177 0.164
Au 0.745 0.514 0.830
Au 0.244 0.015 0.830
F 0.628 0.933 0.549
F 0.138 0.457 0.544
F 0.846 0.288 0.627
F 0.971 0.391 0.383
F 0.740 0.750 0.340
F 0.639 0.457 0.543
F 0.186 0.742 0.461
F 0.177 0.220 0.466
F 0.468 0.097 0.381
F 0.240 0.752 0.343
F 0.678 0.220 0.466
F 0.672 0.743 0.461
F 0.345 0.579 0.629
F 0.142 0.933 0.549
F 0.243 0.256 0.218
F 0.800 0.547 0.210
F 0.999 0.119 0.305
F 0.794 0.597 0.117
F 0.686 0.461 0.952
F 0.356 0.753 0.225
F 0.636 0.734 0.030
F 0.348 0.809 0.129
F 0.344 0.306 0.124
F 0.914 0.100 0.109
F 0.915 0.101 0.992
F 0.144 0.454 0.031
F 0.508 0.399 0.303
F 0.810 0.044 0.205
F 0.465 0.110 0.874
F 0.975 0.633 0.868
F 0.182 0.755 0.953
F 0.806 0.564 0.707
F 0.575 0.926 0.667
F 0.476 0.633 0.868
F 0.023 0.919 0.786
F 0.014 0.395 0.791
F 0.307 0.274 0.706
F 0.077 0.926 0.667
F 0.515 0.395 0.791
F 0.509 0.919 0.786
F 0.412 0.103 0.994
F 0.979 0.110 0.874
Ba has 9 or 10 F at 2.56–2.97 Å; Au has 4 F at 1.91–1.93 Å.
Volume 16.54 Å³/atom. Energy +8.5 meV/atom.
By those neighbours, the Ba polyhedra share corners, edges and faces with one another and form sheets; no two Au share an anion. All the bonds between cations and anions together form a three-dimensional network.

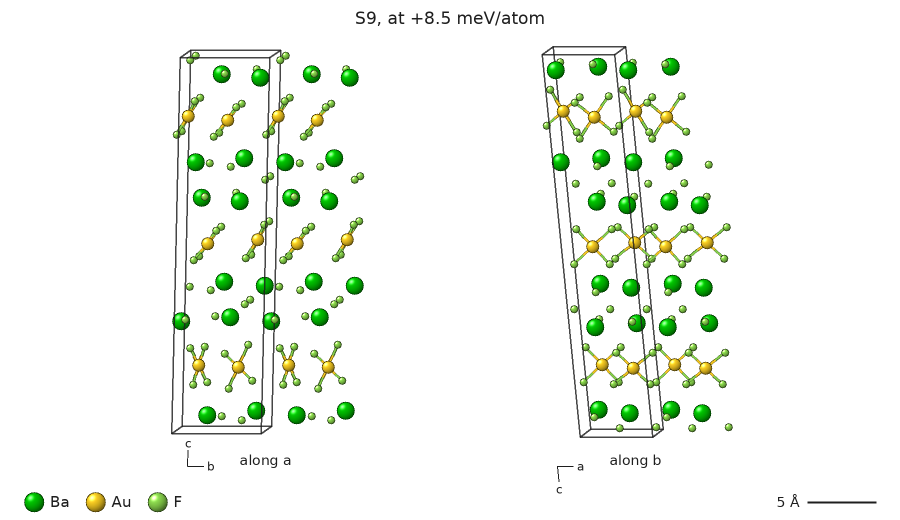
S9, at +8.5 meV/atom, seen along a (left) and along b (right), with its conventional cell outlined. The bonds of Ba are left out.

S10, with 40 atoms in the cell that was calculated:
P1; a 7.681, b 8.757, c 9.801, α 88.7, β 86.8, γ 87.7
Ba 0.351 0.474 0.330
Ba 0.136 0.742 0.647
Ba 0.834 0.219 0.340
Ba 0.667 0.507 0.644
Ba 0.368 0.984 0.336
Ba 0.157 0.249 0.651
Ba 0.855 0.738 0.326
Ba 0.652 0.993 0.661
Au 0.016 0.000 0.993
Au 0.499 0.732 0.989
Au 0.998 0.484 0.994
Au 0.498 0.250 0.988
F 0.469 0.278 0.794
F 0.050 0.529 0.179
F 0.347 0.420 0.041
F 0.882 0.825 0.044
F 0.335 0.495 0.598
F 0.200 0.737 0.371
F 0.690 0.981 0.274
F 0.982 0.987 0.801
F 0.548 0.683 0.175
F 0.154 0.172 0.939
F 0.633 0.556 0.925
F 0.830 0.240 0.612
F 0.570 0.774 0.493
F 0.937 0.953 0.494
F 0.444 0.779 0.804
F 0.677 0.484 0.371
F 0.364 0.906 0.056
F 0.951 0.434 0.811
F 0.308 0.990 0.608
F 0.166 0.236 0.383
F 0.517 0.205 0.473
F 0.142 0.641 0.917
F 0.520 0.227 0.181
F 0.855 0.325 0.071
F 0.649 0.079 0.937
F 0.813 0.741 0.715
F 0.057 0.019 0.184
F 0.985 0.525 0.514
Ba has 9 F at 2.49–3.03 Å (uncounted ones from 3.09); Au has 4 F at 1.91–1.93 Å.
Volume 16.44 Å³/atom. Energy +8.6 meV/atom.
By those neighbours, the Ba polyhedra share corners, edges and faces with one another and form sheets; no two Au share an anion. All the bonds between cations and anions together form a three-dimensional network.

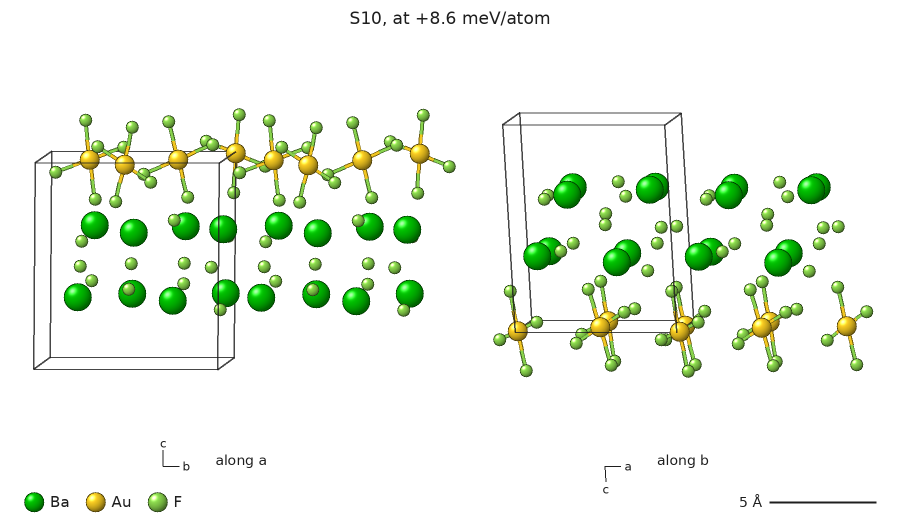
S10, at +8.6 meV/atom, seen along a (left) and along b (right), with its conventional cell outlined. The bonds of Ba are left out.

S11, with 60 atoms in the cell that was calculated:
C2; a 54.652, b 5.465, c 6.601, α 90.0, β 93.3, γ 90.0
Ba 4c 0.307 0.349 0.907
Ba 4c 0.307 0.849 0.393
Ba 4c 0.473 0.867 0.197
Ba 4c 0.473 0.336 0.698
Ba 4c 0.359 0.348 0.419
Ba 4c 0.359 0.850 0.933
Au 4c 0.248 0.349 0.251
Au 4c 0.415 0.846 0.576
Au 4c 0.417 0.353 0.074
F 4c 0.231 0.605 0.851
F 4c 0.227 0.106 0.356
F 4c 0.187 0.849 0.701
F 4c 0.333 0.599 0.663
F 4c 0.227 0.591 0.355
F 4c 0.312 0.849 0.007
F 4c 0.333 0.099 0.663
F 4c 0.269 0.592 0.149
F 4c 0.397 0.101 0.181
F 4c 0.392 0.613 0.679
F 4c 0.353 0.348 0.026
F 4c 0.436 0.599 0.482
F 2a 0.000 0.683 0.000
F 4c 0.393 0.094 0.674
F 4c 0.438 0.121 0.957
F 4c 0.438 0.076 0.473
F 4c 0.479 0.428 0.320
F 4c 0.437 0.602 0.967
F 2b 0.000 0.520 0.500
F 4c 0.480 0.772 0.822
F 4c 0.353 0.850 0.318
F 4c 0.396 0.590 0.188
Ba has 8 or 10 F at 2.54–2.98 Å; Au has 4 F at 1.91–1.93 Å.
Volume 16.40 Å³/atom. Energy +8.8 meV/atom.
By those neighbours, the Ba polyhedra share corners, edges and faces with one another and form sheets; no two Au share an anion. All the bonds between cations and anions together form a three-dimensional network.

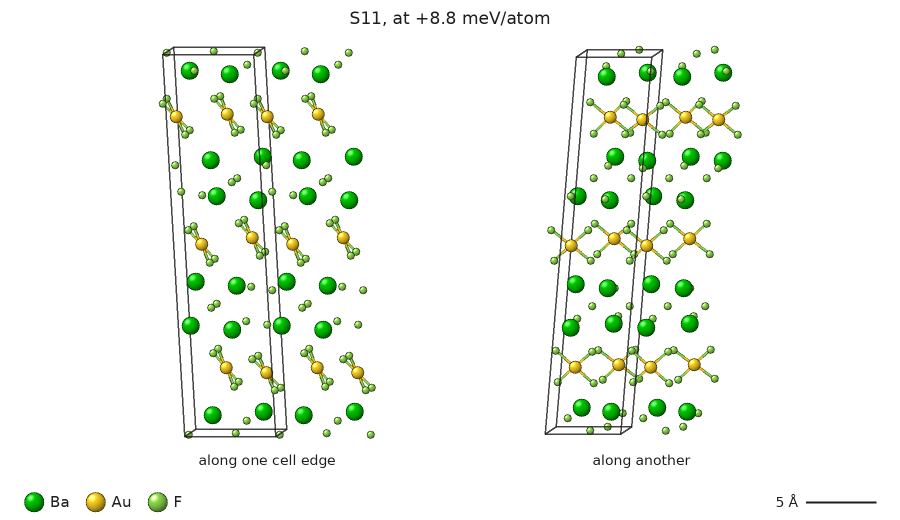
S11, at +8.8 meV/atom, seen along one cell edge (left) and along another (right), with its smallest cell outlined. The bonds of Ba are left out.

S12, with 60 atoms in the cell that was calculated:
P1; a 5.350, b 6.635, c 28.266, α 96.1, β 95.3, γ 90.0
Ba 0.458 0.988 0.946
Ba 0.958 0.473 0.946
Ba 0.852 0.622 0.723
Ba 0.347 0.139 0.724
Ba 0.792 0.091 0.620
Ba 0.307 0.578 0.619
Ba 0.163 0.417 0.374
Ba 0.673 0.930 0.375
Ba 0.121 0.885 0.272
Ba 0.617 0.369 0.271
Ba 0.508 0.519 0.049
Ba 0.009 0.034 0.049
Au 0.901 0.051 0.831
Au 0.406 0.559 0.838
Au 0.224 0.194 0.499
Au 0.743 0.701 0.497
Au 0.562 0.948 0.157
Au 0.065 0.455 0.164
F 0.464 0.380 0.957
F 0.672 0.693 0.880
F 0.964 0.091 0.959
F 0.180 0.693 0.880
F 0.168 0.183 0.873
F 0.674 0.181 0.873
F 0.635 0.917 0.789
F 0.139 0.428 0.796
F 0.632 0.428 0.797
F 0.127 0.918 0.789
F 0.842 0.228 0.713
F 0.733 0.753 0.997
F 0.233 0.753 0.997
F 0.346 0.522 0.711
F 0.809 0.479 0.632
F 0.015 0.587 0.534
F 0.298 0.203 0.635
F 0.580 0.770 0.554
F 0.491 0.264 0.549
F 0.041 0.049 0.540
F 0.474 0.813 0.458
F 0.408 0.335 0.458
F 0.955 0.141 0.450
F 0.906 0.648 0.439
F 0.173 0.027 0.362
F 0.074 0.856 0.670
F 0.574 0.857 0.672
F 0.663 0.307 0.362
F 0.122 0.279 0.282
F 0.332 0.588 0.206
F 0.626 0.987 0.284
F 0.840 0.589 0.206
F 0.830 0.078 0.198
F 0.337 0.079 0.198
F 0.787 0.814 0.115
F 0.797 0.325 0.122
F 0.291 0.324 0.122
F 0.296 0.814 0.115
F 0.503 0.126 0.038
F 0.394 0.649 0.324
F 0.893 0.652 0.323
F 0.002 0.415 0.036
Ba has 8 to 10 F at 2.56–2.98 Å; Au has 4 F at 1.91–1.93 Å.
Volume 16.56 Å³/atom. Energy +9.0 meV/atom.
By those neighbours, the Ba polyhedra share corners, edges and faces with one another and form sheets; no two Au share an anion. All the bonds between cations and anions together form a three-dimensional network.

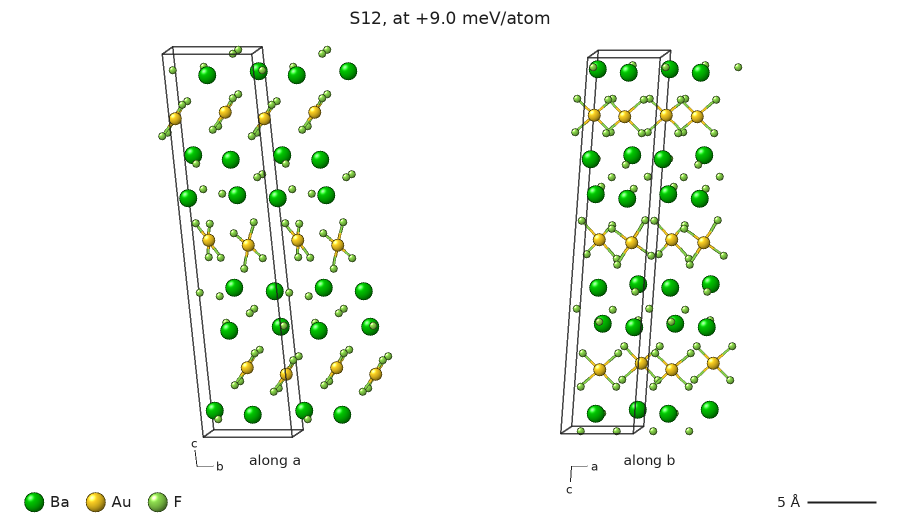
S12, at +9.0 meV/atom, seen along a (left) and along b (right), with its conventional cell outlined. The bonds of Ba are left out.

S13, with 60 atoms in the cell that was calculated:
P1; a 5.396, b 6.583, c 27.853, α 94.9, β 95.5, γ 90.0
Ba 0.367 0.934 0.717
Ba 0.868 0.420 0.717
Ba 0.980 0.749 0.943
Ba 0.480 0.265 0.942
Ba 0.704 0.568 0.387
Ba 0.204 0.054 0.387
Ba 0.316 0.382 0.613
Ba 0.815 0.896 0.612
Ba 0.033 0.301 0.047
Ba 0.532 0.791 0.048
Ba 0.652 0.017 0.283
Ba 0.151 0.531 0.282
Au 0.925 0.091 0.833
Au 0.422 0.592 0.827
Au 0.261 0.724 0.503
Au 0.758 0.226 0.496
Au 0.595 0.620 0.168
Au 0.094 0.126 0.168
F 0.191 0.992 0.876
F 0.659 0.188 0.791
F 0.702 0.992 0.876
F 0.156 0.692 0.784
F 0.645 0.692 0.784
F 0.197 0.495 0.869
F 0.688 0.495 0.869
F 0.150 0.188 0.791
F 0.486 0.661 0.956
F 0.362 0.319 0.706
F 0.091 0.658 0.665
F 0.986 0.363 0.954
F 0.592 0.658 0.665
F 0.861 0.026 0.704
F 0.527 0.624 0.546
F 0.995 0.822 0.461
F 0.038 0.625 0.546
F 0.492 0.325 0.454
F 0.982 0.325 0.454
F 0.533 0.129 0.539
F 0.024 0.129 0.539
F 0.486 0.821 0.461
F 0.822 0.290 0.626
F 0.698 0.954 0.376
F 0.427 0.292 0.335
F 0.321 0.997 0.624
F 0.928 0.293 0.335
F 0.197 0.660 0.374
F 0.876 0.227 0.215
F 0.325 0.507 0.125
F 0.360 0.231 0.214
F 0.829 0.034 0.120
F 0.311 0.039 0.119
F 0.865 0.746 0.210
F 0.369 0.751 0.209
F 0.822 0.499 0.126
F 0.158 0.923 0.295
F 0.026 0.682 0.035
F 0.756 0.026 0.996
F 0.657 0.631 0.295
F 0.257 0.026 0.996
F 0.526 0.400 0.033
Ba has 8 or 10 F at 2.56–3.07 Å; Au has 4 F at 1.91–1.93 Å.
Volume 16.35 Å³/atom. Energy +9.3 meV/atom.
By those neighbours, the Ba polyhedra share corners, edges and faces with one another and form sheets; no two Au share an anion. All the bonds between cations and anions together form a three-dimensional network.

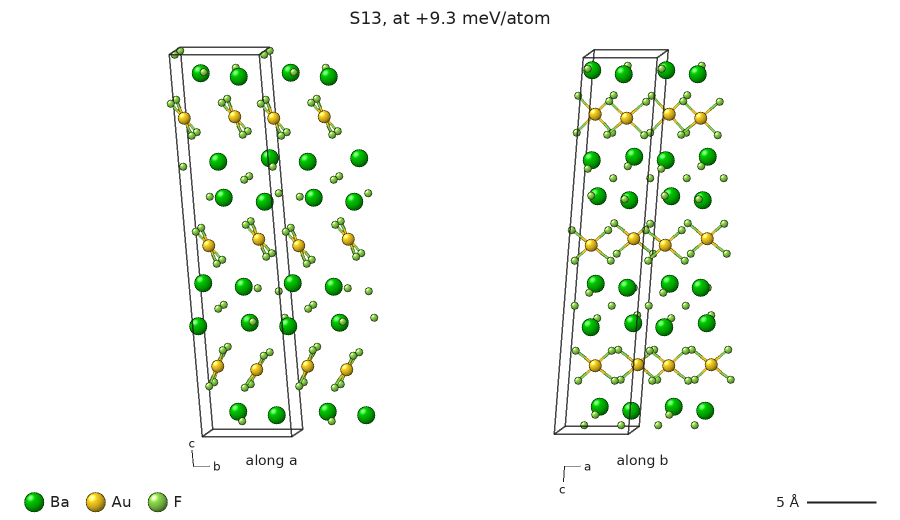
S13, at +9.3 meV/atom, seen along a (left) and along b (right), with its conventional cell outlined. The bonds of Ba are left out.

S14, with 60 atoms in the cell that was calculated:
P-1; a 8.662, b 9.474, c 13.182, α 70.1, β 78.3, γ 85.2
Ba 2i 0.982 0.667 0.201
Ba 2i 0.460 0.647 0.208
Ba 2i 0.318 0.333 0.121
Ba 2i 0.831 0.343 0.120
Ba 2i 0.339 0.663 0.548
Ba 2i 0.839 0.644 0.565
Au 2i 0.583 0.999 0.330
Au 2i 0.739 0.985 0.011
Au 2i 0.930 0.020 0.662
F 2i 0.893 0.106 0.026
F 2i 0.728 0.138 0.336
F 2i 0.752 0.383 0.916
F 2i 0.726 0.507 0.252
F 2i 0.584 0.861 0.998
F 2i 0.574 0.129 0.183
F 2i 0.251 0.889 0.137
F 2i 0.182 0.641 0.322
F 2i 0.901 0.629 0.017
F 2i 0.441 0.857 0.325
F 2i 0.726 0.854 0.161
F 2i 0.579 0.499 0.080
F 2i 0.058 0.109 0.192
F 2i 0.229 0.104 0.342
F 2i 0.093 0.146 0.663
F 2i 0.046 0.380 0.243
F 2i 0.111 0.492 0.581
F 2i 0.917 0.148 0.514
F 2i 0.594 0.868 0.476
F 2i 0.419 0.505 0.424
F 2i 0.404 0.357 0.288
Ba has 8 or 10 F at 2.53–3.01 Å (uncounted ones from 3.06); Au has 4 F at 1.90–1.93 Å.
Volume 16.60 Å³/atom. Energy +10.3 meV/atom.
By those neighbours, the Ba polyhedra share corners, edges and faces with one another and form sheets; no two Au share an anion. All the bonds between cations and anions together form a three-dimensional network.

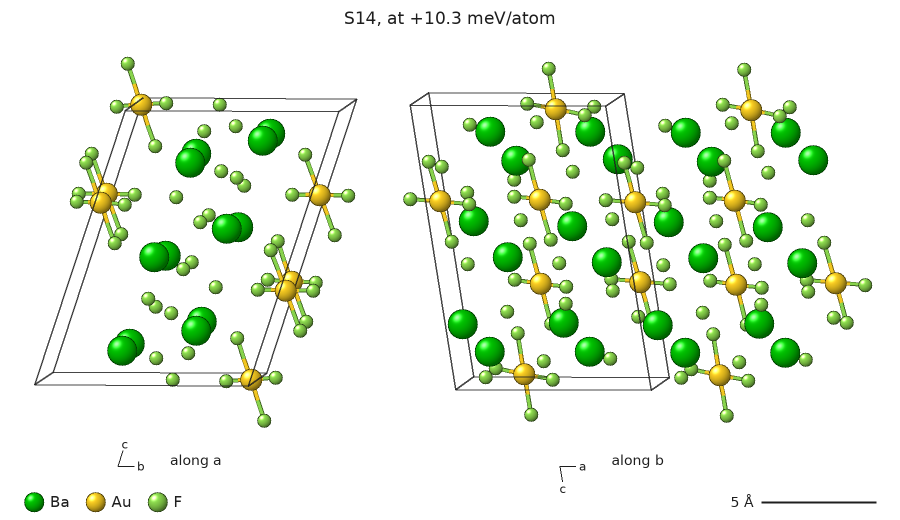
S14, at +10.3 meV/atom, seen along a (left) and along b (right), with its conventional cell outlined. The bonds of Ba are left out.

S15, with 60 atoms in the cell that was calculated:
P-1; a 8.706, b 10.654, c 11.908, α 82.1, β 77.1, γ 66.8
Ba 2i 0.107 0.346 0.908
Ba 2i 0.925 0.335 0.571
Ba 2i 0.751 0.660 0.752
Ba 2i 0.594 0.356 0.896
Ba 2i 0.408 0.344 0.555
Ba 2i 0.252 0.661 0.768
Au 1d 0.500 0.000 0.000
Au 2i 0.337 0.008 0.677
Au 1a 0.000 0.000 0.000
Au 2i 0.846 0.002 0.676
F 2i 0.748 0.493 0.015
F 2i 0.177 0.912 0.089
F 2i 0.426 0.193 0.020
F 2i 0.776 0.733 0.539
F 2i 0.981 0.612 0.869
F 2i 0.064 0.501 0.617
F 2i 0.679 0.939 0.772
F 2i 0.016 0.063 0.583
F 2i 0.208 0.198 0.707
F 2i 0.872 0.379 0.792
F 2i 0.988 0.813 0.657
F 2i 0.674 0.945 0.091
F 2i 0.962 0.179 0.042
F 2i 0.519 0.370 0.119
F 2i 0.619 0.524 0.657
F 2i 0.162 0.951 0.770
F 2i 0.515 0.063 0.589
F 2i 0.702 0.192 0.694
F 2i 0.361 0.391 0.771
F 2i 0.317 0.621 0.549
F 2i 0.454 0.816 0.653
Ba has 8 to 10 F at 2.50–3.10 Å (uncounted ones from 3.02); Au has 4 F at 1.92–1.93 Å.
Volume 16.47 Å³/atom. Energy +10.4 meV/atom.
By those neighbours, the Ba polyhedra share corners, edges and faces with one another and form sheets; no two Au share an anion. All the bonds between cations and anions together form a three-dimensional network.

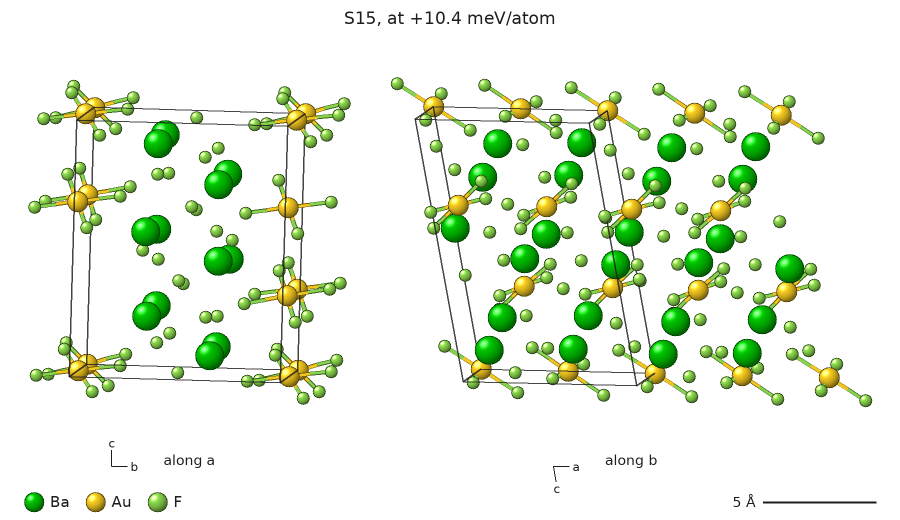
S15, at +10.4 meV/atom, seen along a (left) and along b (right), with its conventional cell outlined. The bonds of Ba are left out.

S16, with 40 atoms in the cell that was calculated:
P-1; a 8.617, b 8.802, c 10.466, α 69.0, β 79.8, γ 61.6
Ba 2i 0.155 0.326 0.179
Ba 2i 0.671 0.341 0.145
Ba 2i 0.829 0.167 0.827
Ba 2i 0.320 0.143 0.851
Au 1f 0.500 0.000 0.500
Au 1h 0.500 0.500 0.500
Au 1g 0.000 0.500 0.500
Au 1b 0.000 0.000 0.500
F 2i 0.324 0.517 0.126
F 2i 0.835 0.547 0.089
F 2i 0.467 0.173 0.320
F 2i 0.876 0.226 0.360
F 2i 0.267 0.592 0.437
F 2i 0.120 0.271 0.465
F 2i 0.432 0.186 0.581
F 2i 0.197 0.965 0.377
F 2i 0.440 0.426 0.691
F 2i 0.014 0.392 0.696
F 2i 0.658 0.967 0.877
F 2i 0.160 0.008 0.767
F 2i 0.007 0.179 0.009
F 2i 0.433 0.787 0.990
Ba has 8 or 9 F at 2.53–3.00 Å (uncounted ones from 3.06); Au has 4 F at 1.91–1.93 Å.
Volume 16.30 Å³/atom. Energy +10.6 meV/atom.
By those neighbours, the Ba polyhedra share corners, edges and faces with one another and form sheets; no two Au share an anion. All the bonds between cations and anions together form a three-dimensional network.

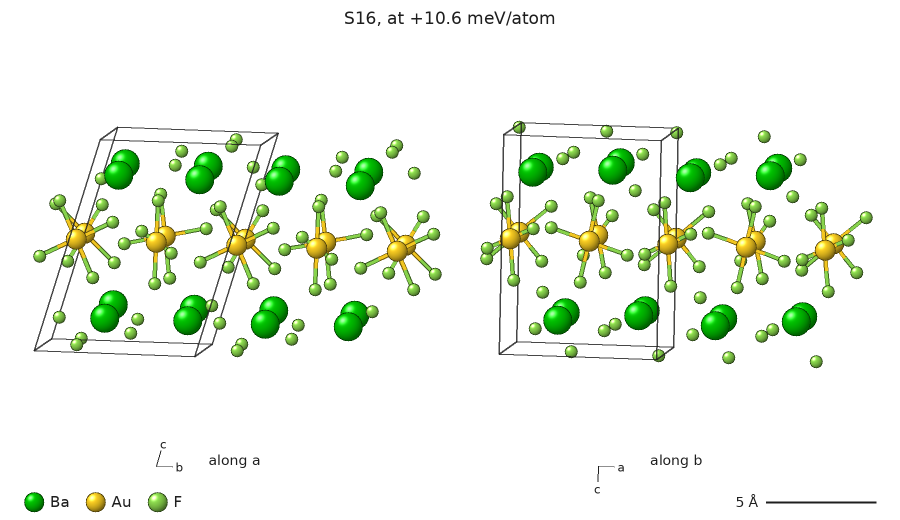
S16, at +10.6 meV/atom, seen along a (left) and along b (right), with its conventional cell outlined. The bonds of Ba are left out.

S17, with 30 atoms in the cell that was calculated:
P-1; a 4.489, b 10.875, c 11.550, α 111.5, β 100.5, γ 100.5
Ba 2i 0.000 0.348 0.056
Ba 2i 0.613 0.347 0.391
Ba 2i 0.707 0.647 0.274
Au 2i 0.143 0.001 0.827
Au 1f 0.500 0.000 0.500
F 2i 0.882 0.070 0.936
F 1e 0.500 0.500 0.000
F 2i 0.346 0.190 0.872
F 2i 0.139 0.628 0.159
F 2i 0.606 0.067 0.286
F 2i 0.212 0.501 0.330
F 2i 0.048 0.187 0.213
F 2i 0.510 0.816 0.471
F 2i 0.826 0.622 0.491
F 2i 0.567 0.366 0.172
F 2i 0.915 0.077 0.617
Ba has 9 F at 2.54–3.05 Å (uncounted ones from 3.06); Au has 4 F at 1.92 Å.
Volume 16.54 Å³/atom. Energy +11.0 meV/atom.
By those neighbours, the Ba polyhedra share corners, edges and faces with one another and form sheets; no two Au share an anion. All the bonds between cations and anions together form a three-dimensional network.

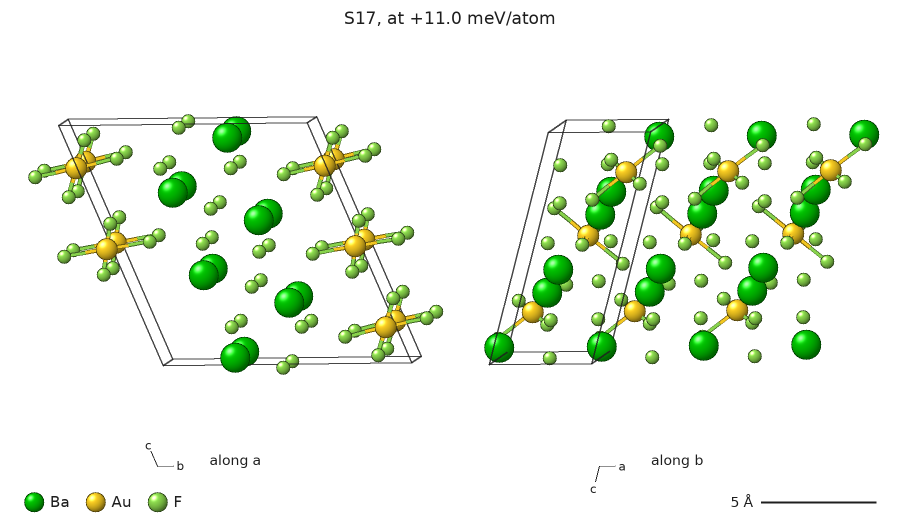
S17, at +11.0 meV/atom, seen along a (left) and along b (right), with its conventional cell outlined. The bonds of Ba are left out.

S18, with 40 atoms in the cell that was calculated:
P21/c; a 19.534, b 4.619, c 7.395, α 90.0, β 90.2, γ 90.0
Ba 4e 0.675 0.978 0.367
Ba 4e 0.174 0.480 0.761
Au 2b 0.500 0.500 0.500
Au 2a 0.000 0.000 0.000
F 4e 0.461 0.683 0.131
F 4e 0.250 0.447 0.446
F 4e 0.313 0.969 0.287
F 4e 0.591 0.617 0.564
F 4e 0.035 0.511 0.743
F 4e 0.814 0.474 0.896
F 4e 0.094 0.013 0.926
Ba has 9 F at 2.55–2.93 Å; Au has 4 F at 1.92 Å.
Volume 16.68 Å³/atom. Energy +11.2 meV/atom.
By those neighbours, the Ba polyhedra share corners, edges and faces with one another and form sheets; no two Au share an anion. All the bonds between cations and anions together form a three-dimensional network.

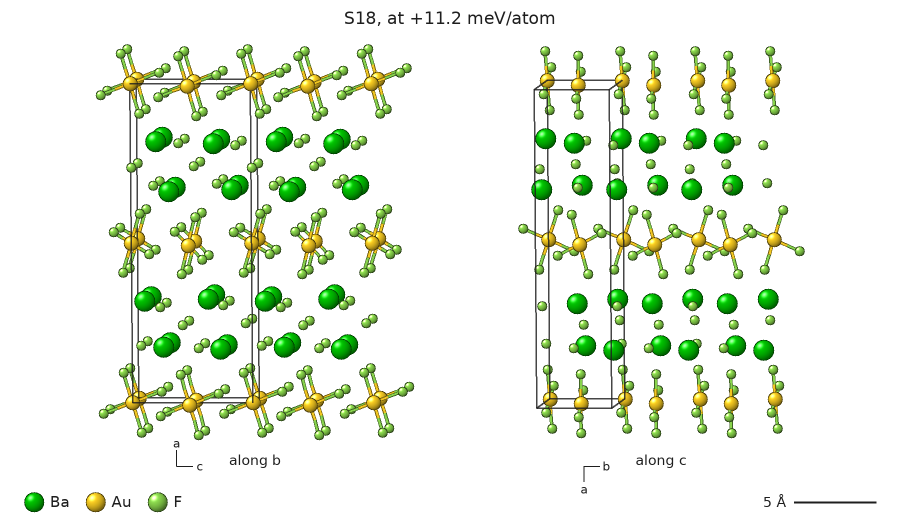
S18, at +11.2 meV/atom, seen along b (left) and along c (right), with its conventional cell outlined. The bonds of Ba are left out.

S19, with 30 atoms in the cell that was calculated:
P-1; a 4.436, b 9.728, c 11.635, α 85.9, β 80.1, γ 88.6
Ba 2i 0.594 0.151 0.270
Ba 2i 0.754 0.848 0.063
Ba 2i 0.045 0.849 0.396
Au 2i 0.134 0.501 0.172
Au 1h 0.500 0.500 0.500
F 2i 0.133 0.002 0.166
F 2i 0.597 0.311 0.471
F 2i 0.596 0.871 0.285
F 2i 0.434 0.434 0.264
F 2i 0.073 0.311 0.149
F 2i 0.824 0.568 0.085
F 2i 0.050 0.125 0.382
F 2i 0.691 0.130 0.048
F 2i 0.207 0.691 0.192
F 1f 0.500 0.000 0.500
F 2i 0.873 0.567 0.406
Ba has 10 F at 2.53–3.02 Å; Au has 4 F at 1.92 Å.
Volume 16.44 Å³/atom. Energy +11.3 meV/atom.
By those neighbours, the Ba polyhedra share corners, edges and faces with one another and form sheets; no two Au share an anion. All the bonds between cations and anions together form a three-dimensional network.

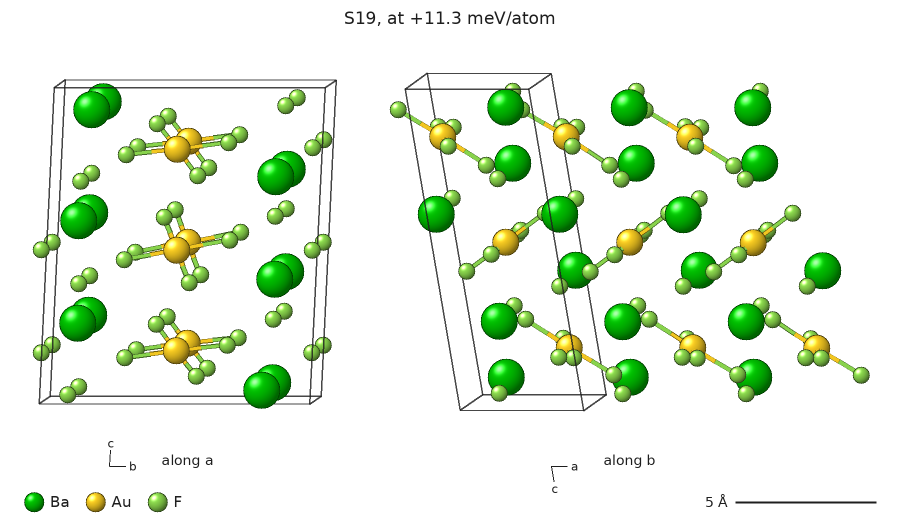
S19, at +11.3 meV/atom, seen along a (left) and along b (right), with its conventional cell outlined. The bonds of Ba are left out.

S20, with 60 atoms in the cell that was calculated:
P1; a 5.370, b 6.573, c 27.894, α 93.4, β 93.8, γ 90.0
Ba 0.421 0.357 0.387
Ba 0.921 0.842 0.387
Ba 0.998 0.648 0.612
Ba 0.498 0.166 0.612
Ba 0.620 0.259 0.055
Ba 0.120 0.773 0.055
Ba 0.382 0.818 0.283
Ba 0.882 0.328 0.283
Ba 0.037 0.184 0.716
Ba 0.537 0.681 0.716
Ba 0.579 0.742 0.950
Ba 0.079 0.238 0.950
Au 0.461 0.756 0.503
Au 0.958 0.251 0.496
Au 0.751 0.794 0.169
Au 0.251 0.295 0.169
Au 0.058 0.712 0.833
Au 0.558 0.212 0.833
F 0.219 0.373 0.538
F 0.721 0.881 0.546
F 0.004 0.260 0.625
F 0.416 0.743 0.374
F 0.151 0.089 0.335
F 0.230 0.882 0.546
F 0.698 0.125 0.453
F 0.692 0.633 0.461
F 0.917 0.449 0.376
F 0.651 0.085 0.335
F 0.200 0.634 0.461
F 0.189 0.125 0.453
F 0.503 0.560 0.623
F 0.727 0.373 0.538
F 0.112 0.513 0.207
F 0.613 0.596 0.207
F 0.399 0.433 0.296
F 0.821 0.588 0.120
F 0.094 0.858 0.964
F 0.683 0.001 0.218
F 0.102 0.159 0.043
F 0.390 0.077 0.131
F 0.321 0.477 0.120
F 0.890 0.993 0.131
F 0.350 0.499 0.002
F 0.603 0.867 0.043
F 0.899 0.719 0.296
F 0.182 0.113 0.218
F 0.691 0.384 0.887
F 0.191 0.565 0.887
F 0.594 0.130 0.964
F 0.021 0.565 0.703
F 0.767 0.922 0.664
F 0.816 0.851 0.871
F 0.426 0.039 0.780
F 0.301 0.572 0.796
F 0.521 0.295 0.702
F 0.267 0.917 0.664
F 0.925 0.858 0.780
F 0.800 0.334 0.796
F 0.850 0.508 0.002
F 0.316 0.090 0.871
Ba has 9 or 10 F at 2.55–2.97 Å; Au has 4 F at 1.91–1.93 Å.
Volume 16.35 Å³/atom. Energy +11.6 meV/atom.
By those neighbours, the Ba polyhedra share corners, edges and faces with one another and form sheets; no two Au share an anion. All the bonds between cations and anions together form a three-dimensional network.

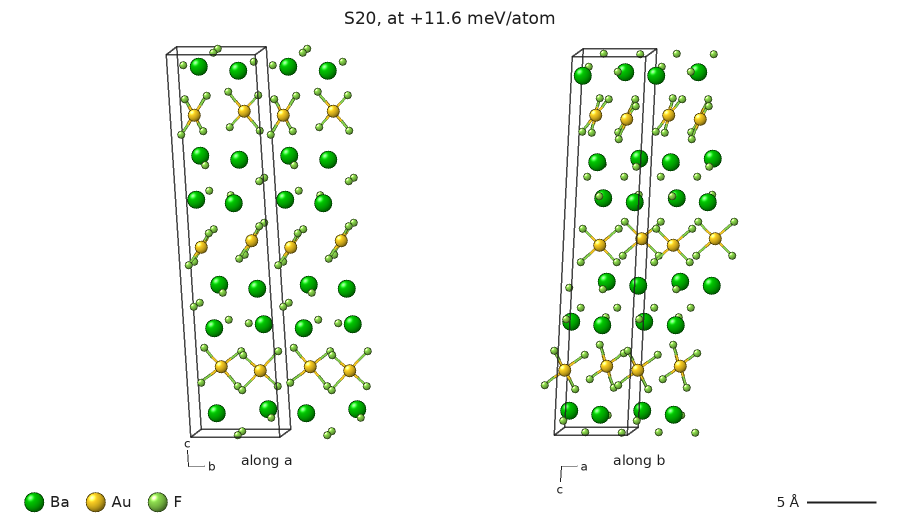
S20, at +11.6 meV/atom, seen along a (left) and along b (right), with its conventional cell outlined. The bonds of Ba are left out.

S21, with 40 atoms in the cell that was calculated:
P-1; a 6.358, b 9.494, c 11.748, α 108.0, β 90.1, γ 98.2
Ba 2i 0.960 0.838 0.859
Ba 2i 0.461 0.841 0.562
Ba 2i 0.506 0.155 0.891
Ba 2i 0.004 0.153 0.687
Au 2i 0.474 0.501 0.744
Au 1g 0.000 0.500 0.500
Au 1c 0.000 0.500 0.000
F 2i 0.769 0.046 0.265
F 2i 0.330 0.367 0.599
F 2i 0.731 0.952 0.744
F 2i 0.844 0.371 0.079
F 2i 0.873 0.361 0.578
F 2i 0.165 0.613 0.144
F 2i 0.784 0.982 0.492
F 2i 0.612 0.641 0.889
F 2i 0.618 0.627 0.659
F 2i 0.124 0.638 0.649
F 2i 0.332 0.376 0.829
F 2i 0.718 0.017 0.001
F 2i 0.421 0.834 0.330
F 2i 0.081 0.171 0.915
Ba has 9 or 10 F at 2.54–3.10 Å (uncounted ones from 3.07); Au has 4 F at 1.92–1.93 Å.
Volume 16.67 Å³/atom. Energy +11.9 meV/atom.

S22, with 40 atoms in the cell that was calculated:
P-1; a 4.402, b 7.691, c 19.652, α 97.8, β 94.1, γ 91.1
Ba 2i 0.941 0.063 0.327
Ba 2i 0.590 0.820 0.824
Ba 2i 0.911 0.680 0.175
Ba 2i 0.445 0.563 0.326
Au 1f 0.500 0.000 0.500
Au 2i 0.249 0.750 0.000
Au 1g 0.000 0.500 0.500
F 2i 0.573 0.129 0.749
F 2i 0.397 0.911 0.405
F 2i 0.171 0.873 0.532
F 2i 0.058 0.275 0.685
F 2i 0.042 0.411 0.405
F 2i 0.106 0.679 0.905
F 2i 0.393 0.821 0.095
F 2i 0.909 0.645 0.036
F 2i 0.590 0.855 0.963
F 2i 0.910 0.016 0.186
F 2i 0.589 0.484 0.814
F 2i 0.072 0.630 0.749
F 2i 0.341 0.374 0.533
F 2i 0.554 0.774 0.684
Ba has 10 or 11 F at 2.54–3.02 Å; Au has 4 F at 1.92 Å.
Volume 16.43 Å³/atom. Energy +12.0 meV/atom.

S23, with 40 atoms in the cell that was calculated:
C2/c; a 18.239, b 11.751, c 6.353, α 90.0, β 101.5, γ 90.0
Ba 8f 0.172 0.398 0.929
Ba 8f 0.330 0.352 0.542
Au 4e 0.000 0.120 0.750
Au 4e 0.000 0.369 0.250
F 8f 0.431 0.506 0.808
F 8f 0.070 0.233 0.698
F 8f 0.061 0.482 0.154
F 8f 0.272 0.495 0.254
F 8f 0.759 0.747 0.793
F 8f 0.835 0.623 0.503
F 8f 0.939 0.746 0.848
Ba has 9 F at 2.55–2.97 Å; Au has 4 F at 1.92–1.93 Å.
Volume 16.68 Å³/atom. Energy +12.1 meV/atom.

S24, with 40 atoms in the cell that was calculated:
P21/c; a 9.120, b 11.740, c 6.358, α 90.0, β 101.6, γ 90.0
Ba 4e 0.162 0.101 0.538
Ba 4e 0.848 0.148 0.926
Au 4e 0.499 0.124 0.224
F 4e 0.630 0.510 0.192
F 4e 0.637 0.737 0.207
F 4e 0.633 0.011 0.151
F 4e 0.981 0.497 0.708
F 4e 0.952 0.745 0.248
F 4e 0.378 0.761 0.864
F 4e 0.166 0.872 0.506
Ba has 9 or 10 F at 2.55–3.10 Å (uncounted ones from 3.08); Au has 4 F at 1.91–1.92 Å.
Volume 16.67 Å³/atom. Energy +12.2 meV/atom.

S25, with 40 atoms in the cell that was calculated:
P-1; a 8.773, b 8.780, c 9.324, α 96.1, β 108.7, γ 94.8
Ba 2i 0.434 0.651 0.675
Ba 2i 0.937 0.148 0.663
Ba 2i 0.897 0.635 0.643
Ba 2i 0.440 0.171 0.647
Au 2i 0.766 0.492 0.022
Au 2i 0.255 0.994 0.000
F 2i 0.736 0.609 0.349
F 2i 0.114 0.113 0.498
F 2i 0.675 0.804 0.641
F 2i 0.622 0.436 0.617
F 2i 0.762 0.654 0.901
F 2i 0.450 0.590 0.101
F 2i 0.758 0.148 0.859
F 2i 0.963 0.077 0.132
F 2i 0.734 0.869 0.144
F 2i 0.773 0.329 0.146
F 2i 0.641 0.113 0.490
F 2i 0.117 0.643 0.509
F 2i 0.986 0.572 0.147
F 2i 0.473 0.064 0.132
Ba has 8 to 10 F at 2.52–3.05 Å (uncounted ones from 3.13); Au has 4 F at 1.91–1.93 Å.
Volume 16.78 Å³/atom. Energy +12.3 meV/atom.

S26, with 60 atoms in the cell that was calculated:
P-1; a 8.683, b 10.544, c 11.895, α 88.4, β 78.3, γ 68.4
Ba 2i 0.944 0.654 0.908
Ba 2i 0.548 0.355 0.101
Ba 2i 0.285 0.652 0.560
Ba 2i 0.388 0.339 0.771
Ba 2i 0.112 0.658 0.251
Ba 2i 0.216 0.336 0.434
Au 1d 0.500 0.000 0.000
Au 2i 0.828 0.995 0.678
Au 2i 0.667 0.008 0.321
Au 1a 0.000 0.000 0.000
F 2i 0.260 0.487 0.988
F 2i 0.455 0.190 0.974
F 2i 0.223 0.915 0.907
F 2i 0.017 0.820 0.044
F 2i 0.398 0.626 0.121
F 2i 0.081 0.388 0.870
F 2i 0.728 0.938 0.912
F 2i 0.061 0.494 0.624
F 2i 0.442 0.056 0.778
F 2i 0.221 0.928 0.584
F 2i 0.955 0.808 0.706
F 2i 0.247 0.609 0.779
F 2i 0.419 0.372 0.553
F 2i 0.227 0.183 0.654
F 2i 0.379 0.516 0.348
F 2i 0.302 0.068 0.403
F 2i 0.049 0.939 0.237
F 2i 0.298 0.818 0.346
F 2i 0.039 0.722 0.464
F 2i 0.252 0.377 0.212
F 2i 0.549 0.199 0.299
Ba has 8 or 9 F at 2.49–3.04 Å (uncounted ones from 3.06); Au has 4 F at 1.91–1.93 Å.
Volume 16.50 Å³/atom. Energy +12.4 meV/atom.

S27, with 40 atoms in the cell that was calculated:
P-1; a 8.730, b 8.781, c 10.715, α 78.5, β 66.1, γ 60.5
Ba 2i 0.311 0.180 0.647
Ba 2i 0.839 0.668 0.670
Ba 2i 0.165 0.837 0.350
Ba 2i 0.647 0.349 0.320
Au 1c 0.000 0.500 0.000
Au 1e 0.500 0.500 0.000
Au 1a 0.000 0.000 0.000
Au 1d 0.500 0.000 0.000
F 2i 0.944 0.338 0.725
F 2i 0.520 0.842 0.613
F 2i 0.117 0.478 0.804
F 2i 0.537 0.054 0.810
F 2i 0.810 0.073 0.924
F 2i 0.882 0.356 0.023
F 2i 0.277 0.217 0.061
F 2i 0.491 0.323 0.135
F 2i 0.820 0.039 0.183
F 2i 0.468 0.667 0.413
F 2i 0.958 0.177 0.358
F 2i 0.809 0.933 0.494
F 2i 0.512 0.383 0.860
F 2i 0.805 0.506 0.503
Ba has 9 or 10 F at 2.53–3.05 Å; Au has 4 F at 1.91–1.93 Å.
Volume 16.34 Å³/atom. Energy +12.9 meV/atom.

S28, with 40 atoms in the cell that was calculated:
P2; a 6.591, b 5.516, c 18.445, α 90.0, β 100.1, γ 90.0
Ba 2e 0.704 0.747 0.421
Ba 2e 0.329 0.761 0.081
Ba 2e 0.218 0.245 0.421
Ba 2e 0.828 0.233 0.081
Au 2e 0.007 0.743 0.255
Au 2e 0.507 0.249 0.249
F 2e 0.325 0.746 0.439
F 1b 0.000 0.496 0.500
F 2e 0.419 0.999 0.309
F 2e 0.088 0.971 0.186
F 1b 0.000 0.995 0.500
F 2e 0.081 0.498 0.191
F 2e 0.201 0.326 0.063
F 2e 0.414 0.485 0.312
F 2e 0.930 0.989 0.319
F 2e 0.602 0.017 0.185
F 2e 0.617 0.244 0.440
F 2e 0.698 0.665 0.060
F 2e 0.595 0.495 0.189
F 2e 0.926 0.511 0.322
F 1a 0.000 0.919 0.000
F 1c 0.500 0.074 0.000
Ba has 8 or 10 F at 2.54–2.98 Å; Au has 4 F at 1.91–1.93 Å.
Volume 16.50 Å³/atom. Energy +12.9 meV/atom.

S29, with 60 atoms in the cell that was calculated:
P1; a 5.273, b 6.665, c 28.657, α 96.1, β 94.9, γ 90.0
Ba 0.044 0.040 0.393
Ba 0.538 0.555 0.394
Ba 0.142 0.411 0.613
Ba 0.642 0.891 0.612
Ba 0.885 0.116 0.047
Ba 0.369 0.597 0.047
Ba 0.984 0.507 0.291
Ba 0.499 0.991 0.290
Ba 0.189 0.947 0.715
Ba 0.689 0.450 0.715
Ba 0.829 0.557 0.945
Ba 0.335 0.060 0.944
Au 0.091 0.725 0.503
Au 0.592 0.225 0.503
Au 0.440 0.304 0.172
Au 0.937 0.802 0.166
Au 0.260 0.503 0.830
Au 0.761 0.002 0.830
F 0.367 0.139 0.546
F 0.858 0.615 0.541
F 0.147 0.806 0.624
F 0.034 0.643 0.382
F 0.267 0.274 0.340
F 0.360 0.615 0.541
F 0.817 0.310 0.459
F 0.822 0.835 0.465
F 0.537 0.935 0.381
F 0.766 0.273 0.342
F 0.325 0.834 0.465
F 0.327 0.310 0.459
F 0.647 0.511 0.625
F 0.857 0.139 0.546
F 0.766 0.738 0.219
F 0.210 0.446 0.211
F 0.008 0.896 0.305
F 0.219 0.368 0.119
F 0.835 0.181 0.958
F 0.657 0.243 0.226
F 0.381 0.206 0.033
F 0.668 0.159 0.132
F 0.669 0.660 0.127
F 0.102 0.863 0.112
F 0.607 0.831 0.997
F 0.871 0.492 0.035
F 0.498 0.617 0.304
F 0.202 0.948 0.206
F 0.177 0.685 0.883
F 0.543 0.393 0.865
F 0.330 0.449 0.957
F 0.188 0.560 0.702
F 0.416 0.173 0.664
F 0.678 0.870 0.883
F 0.842 0.134 0.776
F 0.977 0.612 0.794
F 0.688 0.825 0.701
F 0.915 0.176 0.664
F 0.343 0.320 0.777
F 0.476 0.860 0.795
F 0.105 0.835 0.995
F 0.045 0.144 0.864
Ba has 9 or 10 F at 2.56–2.98 Å; Au has 4 F at 1.91–1.93 Å.
Volume 16.63 Å³/atom. Energy +12.9 meV/atom.

S30, with 60 atoms in the cell that was calculated:
P-1; a 8.558, b 10.438, c 11.987, α 88.3, β 79.4, γ 70.9
Ba 2i 0.964 0.653 0.905
Ba 2i 0.523 0.348 0.100
Ba 2i 0.296 0.644 0.566
Ba 2i 0.384 0.329 0.779
Ba 2i 0.117 0.657 0.264
Ba 2i 0.212 0.330 0.436
Au 1d 0.500 0.000 0.000
Au 2i 0.826 0.997 0.688
Au 2i 0.675 0.010 0.321
Au 1a 0.000 0.000 0.000
F 2i 0.272 0.444 0.987
F 2i 0.351 0.147 0.101
F 2i 0.156 0.837 0.922
F 2i 0.852 0.897 0.047
F 2i 0.397 0.611 0.121
F 2i 0.062 0.385 0.872
F 2i 0.594 0.133 0.930
F 2i 0.066 0.492 0.616
F 2i 0.439 0.053 0.777
F 2i 0.208 0.926 0.585
F 2i 0.953 0.812 0.712
F 2i 0.269 0.593 0.782
F 2i 0.420 0.360 0.560
F 2i 0.217 0.179 0.656
F 2i 0.370 0.513 0.364
F 2i 0.305 0.064 0.398
F 2i 0.049 0.936 0.225
F 2i 0.302 0.818 0.333
F 2i 0.045 0.733 0.471
F 2i 0.230 0.390 0.221
F 2i 0.557 0.199 0.300
Ba has 7 or 9 F at 2.51–3.04 Å (uncounted ones from 3.02); Au has 4 F at 1.91–1.93 Å.
Volume 16.57 Å³/atom. Energy +13.0 meV/atom.

The lowest state's formation energy from the elements is -2.949 eV per atom. It lies at +1.5 meV/atom against the lowest mixture of the competing phases that were tried. At 0 K in this potential, Ba2AuF7 is unstable against decomposition into BaF2 and BaAu2F8. In this potential, at 100, 200, 300, 450, 600, 750 and 900 K Ba2AuF7 is within 5 meV/atom of BaAu2F8 and BaF2, which is taken as too close to call.
